# Absorption with the atoms in motion: Na3LiGa2Cu3Ag3I12, polymorph S123

The nominal charges in Na3LiGa2Cu3Ag3I12 are Na +1, Li +1, Ga +1, Cu +1, Ag +1 and I -1.

## Absorption with the atoms in motion, of Na3LiGa2Cu3Ag3I12 in polymorph S123

Structure: S123 (P1), 48 atoms

Displacing a supercell's atoms lets light drive transitions that the static crystal forbids, by momentum or by symmetry, and it shifts and smears the allowed ones. So the independent-particle spectrum of the main supercell of 48 atoms, from the calculation of the gap against temperature, is compared at rest and as displaced for 300 K. Each is VASP's, in r²SCAN+rVV10 at the held density, on a 5×4×2 mesh of 20 distinct wave vectors, with Gaussians of 0.1 eV. It is used up to 5.12 eV, within which the empty bands cover every transition. The density comes from one wave vector and the mesh need not have the crystal's symmetry, so directions that should be alike can differ a little.

### At rest

The least gap on the mesh is 1.8751 eV. VASP printed these diagonal components:

```
  frequency dependent IMAGINARY DIELECTRIC FUNCTION (independent particle, no local field effects) density-density
     E(ev)      X         Y         Z
    0.500000    0.000000    0.000000    0.000000
    0.600000    0.000000    0.000000    0.000000
    0.700000    0.000000    0.000000    0.000000
    0.800000    0.000000    0.000000    0.000000
    0.900000    0.000000    0.000000    0.000000
    1.000000    0.000000    0.000000    0.000000
    1.100000    0.000000    0.000000    0.000000
    1.200000    0.000000    0.000000    0.000000
    1.300000    0.000000    0.000000    0.000000
    1.400000    0.000000    0.000000    0.000000
    1.500000    0.000000    0.000000    0.000000
    1.600000    0.000010    0.000010    0.000000
    1.700000    0.002708    0.002867    0.000072
    1.800000    0.103339    0.117312    0.003432
    1.900000    0.540501    0.653946    0.054185
    2.000000    0.461385    0.542041    0.373552
    2.100000    0.593334    0.602537    0.684249
    2.200000    1.264615    1.325906    1.044706
    2.300000    1.561542    1.243089    1.164486
    2.400000    2.086404    1.583641    0.822740
    2.500000    3.157332    3.019358    0.948141
    2.600000    4.678277    3.680109    1.206814
    2.700000    4.734979    4.047203    1.267080
    2.800000    6.011771    3.906712    1.670688
    2.900000    5.269109    3.502071    2.199642
    3.000000    3.888393    3.869214    2.736852
    3.100000    3.810179    4.740686    2.889813
    3.200000    4.080330    4.415271    2.830628
    3.300000    4.334075    3.814601    3.013425
    3.400000    4.454547    3.628613    3.414098
    3.500000    4.869418    3.089399    3.508674
    3.600000    4.560664    3.085584    3.388255
    3.700000    4.992138    3.492972    3.952277
    3.800000    5.311248    3.422885    4.723715
    3.900000    5.602090    3.424889    5.079967
    4.000000    5.857842    3.495113    5.523308
    4.100000    5.122254    3.139939    5.113497
    4.200000    4.752718    3.265614    5.009418
    4.300000    4.712341    3.468609    5.458192
    4.400000    5.184001    3.741482    5.851257
    4.500000    5.678889    4.131758    6.076542
    4.600000    4.948183    4.057981    6.033824
    4.700000    4.244638    4.254537    5.675372
    4.800000    4.475619    5.140813    5.639669
    4.900000    4.993086    5.579355    5.302014
    5.000000    4.880850    5.576981    5.075074
    5.100000    4.744304    5.714039    5.007924
```

### At 300 K, snapshot 2

The least gap on the mesh is 1.5094 eV. VASP printed these diagonal components:

```
  frequency dependent IMAGINARY DIELECTRIC FUNCTION (independent particle, no local field effects) density-density
     E(ev)      X         Y         Z
    0.500000    0.000000    0.000000    0.000000
    0.600000    0.000000    0.000000    0.000000
    0.700000    0.000000    0.000000    0.000000
    0.800000    0.000000    0.000000    0.000000
    0.900000    0.000000    0.000000    0.000000
    1.000000    0.000000    0.000000    0.000000
    1.100000    0.000000    0.000000    0.000000
    1.200000    0.000000    0.000000    0.000000
    1.300000    0.000000    0.000000    0.000000
    1.400000    0.000095    0.000042    0.000022
    1.500000    0.007144    0.004602    0.001840
    1.600000    0.083344    0.078617    0.027681
    1.700000    0.241386    0.261760    0.128114
    1.800000    0.485990    0.464227    0.308533
    1.900000    0.747826    0.980008    0.430663
    2.000000    0.730721    1.355324    0.630104
    2.100000    1.089295    1.505229    0.829487
    2.200000    1.954206    2.069374    1.007138
    2.300000    2.737496    2.179628    1.386818
    2.400000    3.580770    1.862496    1.272221
    2.500000    4.219807    2.421708    1.332076
    2.600000    4.779116    3.197601    1.403069
    2.700000    4.605110    3.672706    1.622280
    2.800000    3.818722    4.375302    2.113452
    2.900000    3.867113    4.030509    2.430089
    3.000000    4.018474    3.734513    2.579125
    3.100000    3.751833    3.749826    2.742446
    3.200000    3.723535    3.542000    2.986542
    3.300000    3.889030    3.173311    3.153015
    3.400000    3.709135    3.218061    3.147778
    3.500000    3.731897    3.342722    3.425957
    3.600000    4.193702    3.378742    3.731276
    3.700000    4.901135    3.523888    3.790479
    3.800000    4.997486    3.680482    3.751646
    3.900000    4.756216    3.582446    4.254848
    4.000000    4.786700    3.446540    4.918903
    4.100000    5.066051    3.700467    5.239964
    4.200000    5.382421    3.774964    5.330711
    4.300000    5.501070    3.749986    5.838548
    4.400000    5.396397    3.912564    6.235051
    4.500000    5.513060    4.242846    6.594675
    4.600000    5.508038    4.315765    6.624414
    4.700000    5.498288    4.429945    6.513841
    4.800000    5.346477    4.772632    6.354879
    4.900000    5.031566    5.144347    6.267132
    5.000000    4.807023    5.574812    6.125983
    5.100000    4.759574    5.636272    5.878282
```

### At 300 K, snapshot 4

The least gap on the mesh is 1.0820 eV. VASP printed these diagonal components:

```
  frequency dependent IMAGINARY DIELECTRIC FUNCTION (independent particle, no local field effects) density-density
     E(ev)      X         Y         Z
    0.500000    0.000000    0.000000    0.000000
    0.600000    0.000000    0.000000    0.000000
    0.700000    0.000000    0.000000    0.000000
    0.800000    0.000000    0.000000    0.000000
    0.900000    0.000072    0.000082    0.000019
    1.000000    0.005578    0.005937    0.002107
    1.100000    0.074698    0.077250    0.049752
    1.200000    0.216075    0.262497    0.265660
    1.300000    0.195625    0.294855    0.389492
    1.400000    0.183171    0.255340    0.368423
    1.500000    0.253508    0.566072    0.383985
    1.600000    0.349643    1.110884    0.504498
    1.700000    0.494681    1.498625    0.644462
    1.800000    0.695861    2.405776    0.702929
    1.900000    0.779445    3.562994    0.860135
    2.000000    0.954054    3.769972    0.942505
    2.100000    1.418166    4.174290    0.809940
    2.200000    1.526186    4.201033    1.091487
    2.300000    1.710655    3.837670    1.405616
    2.400000    2.062379    3.934376    1.504692
    2.500000    2.644481    4.262021    1.878826
    2.600000    2.873831    3.478668    2.005637
    2.700000    3.425613    2.827483    2.040872
    2.800000    4.179601    2.589564    2.303169
    2.900000    4.341813    2.740467    2.335363
    3.000000    4.145317    2.842843    2.545095
    3.100000    4.032594    3.136775    2.641695
    3.200000    4.211051    3.412344    2.789998
    3.300000    4.606773    3.576025    3.068604
    3.400000    4.894140    3.291773    3.014945
    3.500000    4.969700    2.919410    3.205229
    3.600000    4.901457    2.819028    3.546783
    3.700000    4.991252    3.088770    3.774497
    3.800000    5.121764    3.282781    3.971201
    3.900000    5.267139    3.338489    4.094286
    4.000000    5.418485    3.580450    4.301353
    4.100000    5.425444    3.613217    4.552802
    4.200000    5.260133    3.477215    4.714615
    4.300000    4.924843    3.514996    4.818823
    4.400000    5.063539    3.744562    4.870079
    4.500000    5.403854    4.166105    4.854757
    4.600000    5.561937    4.464166    5.089028
    4.700000    5.187391    4.653166    5.447244
    4.800000    4.691551    4.919827    5.511457
    4.900000    4.572251    4.823194    5.400884
    5.000000    4.753981    4.765488    5.411372
    5.100000    4.703991    4.770152    5.355490
```

### At 300 K, snapshot 6

The least gap on the mesh is 1.6283 eV. VASP printed these diagonal components:

```
  frequency dependent IMAGINARY DIELECTRIC FUNCTION (independent particle, no local field effects) density-density
     E(ev)      X         Y         Z
    0.500000    0.000000    0.000000    0.000000
    0.600000    0.000000    0.000000    0.000000
    0.700000    0.000000    0.000000    0.000000
    0.800000    0.000000    0.000000    0.000000
    0.900000    0.000000    0.000000    0.000000
    1.000000    0.000000    0.000000    0.000000
    1.100000    0.000000    0.000000    0.000000
    1.200000    0.000000    0.000000    0.000000
    1.300000    0.000000    0.000000    0.000000
    1.400000    0.000062    0.000060    0.000039
    1.500000    0.005180    0.004438    0.002906
    1.600000    0.070468    0.054282    0.038386
    1.700000    0.185224    0.138907    0.135050
    1.800000    0.252400    0.210029    0.187029
    1.900000    0.642562    0.746661    0.298855
    2.000000    0.938375    1.338217    0.762376
    2.100000    1.508061    1.318877    1.292232
    2.200000    2.270164    1.726159    1.422589
    2.300000    2.557915    2.136290    1.647043
    2.400000    2.833220    2.152230    1.837146
    2.500000    3.454848    2.360476    2.040695
    2.600000    4.328466    2.640645    2.247192
    2.700000    4.069687    2.895251    2.417025
    2.800000    3.433056    2.838788    2.727594
    2.900000    3.320344    3.181944    3.019148
    3.000000    3.458802    3.345675    3.008410
    3.100000    3.705434    3.420331    3.087652
    3.200000    3.812077    3.420887    3.034534
    3.300000    4.216499    2.933162    3.090285
    3.400000    4.426362    2.464365    3.421098
    3.500000    4.281223    2.584703    3.738716
    3.600000    4.192316    2.693025    3.901186
    3.700000    4.420049    2.827802    4.108180
    3.800000    4.899771    3.021155    4.245391
    3.900000    5.446974    3.373285    4.285640
    4.000000    5.438685    3.624866    4.298066
    4.100000    5.473232    3.665173    4.670977
    4.200000    5.513808    3.661786    5.000032
    4.300000    5.472700    3.949027    4.644870
    4.400000    5.695146    4.121178    4.653845
    4.500000    5.818391    4.181882    5.040782
    4.600000    5.525672    4.454905    5.234074
    4.700000    5.189952    4.795749    5.232841
    4.800000    4.892969    5.021896    5.541525
    4.900000    4.833879    5.462560    5.969983
    5.000000    4.921458    5.808209    5.774225
    5.100000    4.932293    5.868883    5.596422
```

### At 300 K, snapshot 8

The least gap on the mesh is 1.6806 eV. VASP printed these diagonal components:

```
  frequency dependent IMAGINARY DIELECTRIC FUNCTION (independent particle, no local field effects) density-density
     E(ev)      X         Y         Z
    0.500000    0.000000    0.000000    0.000000
    0.600000    0.000000    0.000000    0.000000
    0.700000    0.000000    0.000000    0.000000
    0.800000    0.000000    0.000000    0.000000
    0.900000    0.000000    0.000000    0.000000
    1.000000    0.000000    0.000000    0.000000
    1.100000    0.000000    0.000000    0.000000
    1.200000    0.000000    0.000000    0.000000
    1.300000    0.000000    0.000000    0.000000
    1.400000    0.000000    0.000000    0.000000
    1.500000    0.000001    0.000002    0.000000
    1.600000    0.000525    0.000437    0.000099
    1.700000    0.030046    0.021590    0.005365
    1.800000    0.274931    0.211467    0.087108
    1.900000    0.585473    0.579801    0.407321
    2.000000    0.652488    0.702525    0.613309
    2.100000    0.945322    1.126443    0.597770
    2.200000    1.768925    2.038822    0.967947
    2.300000    2.679134    2.370470    1.235795
    2.400000    3.450650    2.850976    1.178507
    2.500000    4.434106    3.402793    1.468438
    2.600000    5.258295    3.972385    1.544076
    2.700000    5.390227    3.979067    1.805433
    2.800000    4.942763    3.603595    2.109255
    2.900000    4.664626    3.586607    2.525718
    3.000000    4.411363    3.741477    2.905953
    3.100000    4.563086    3.466402    3.131344
    3.200000    4.394933    3.548337    3.175885
    3.300000    4.856275    3.618158    3.535273
    3.400000    4.995771    3.340122    3.675394
    3.500000    4.469586    3.261669    3.567191
    3.600000    4.655713    3.293360    3.983893
    3.700000    4.861415    3.426195    4.530845
    3.800000    4.722707    3.359128    4.554105
    3.900000    4.804592    3.314489    4.638499
    4.000000    4.902675    3.294867    4.643902
    4.100000    4.766153    3.509853    4.922720
    4.200000    5.030772    3.887328    5.155113
    4.300000    5.358029    4.155014    5.221702
    4.400000    5.473831    4.445890    5.238137
    4.500000    5.409822    4.396907    5.076795
    4.600000    4.991627    4.337310    5.204819
    4.700000    4.803539    4.476649    5.132199
    4.800000    4.791308    4.812677    5.288104
    4.900000    4.906315    5.378018    5.726676
    5.000000    4.946340    5.534360    5.785324
    5.100000    4.698920    5.308811    5.642279
```

### The onset and the weight

VASP's data file has the same curves more finely. Averaged over the three directions, over steps of 0.02 eV, and over each pair of arrangements, they are:

```
E (eV), at rest, snapshots 2 and 4, snapshots 6 and 8
0.92 0.0000 0.0001 0.0000
0.94 0.0000 0.0002 0.0000
0.96 0.0000 0.0005 0.0000
0.98 0.0000 0.0011 0.0000
1.00 0.0000 0.0023 0.0000
1.02 0.0000 0.0045 0.0000
1.04 0.0000 0.0081 0.0000
1.06 0.0000 0.0139 0.0000
1.08 0.0000 0.0223 0.0000
1.10 0.0000 0.0338 0.0000
1.12 0.0000 0.0486 0.0000
1.14 0.0000 0.0663 0.0000
1.16 0.0000 0.0858 0.0000
1.18 0.0000 0.1057 0.0000
1.20 0.0000 0.1238 0.0000
1.22 0.0000 0.1383 0.0000
1.24 0.0000 0.1478 0.0000
1.26 0.0000 0.1518 0.0000
1.28 0.0000 0.1509 0.0000
1.30 0.0000 0.1466 0.0000
1.32 0.0000 0.1409 0.0000
1.34 0.0000 0.1358 0.0000
1.36 0.0000 0.1326 0.0000
1.38 0.0000 0.1321 0.0000
1.40 0.0000 0.1347 0.0000
1.42 0.0000 0.1406 0.0001
1.44 0.0000 0.1500 0.0002
1.46 0.0000 0.1633 0.0005
1.48 0.0000 0.1810 0.0010
1.50 0.0000 0.2031 0.0021
1.52 0.0000 0.2293 0.0041
1.54 0.0000 0.2589 0.0073
1.56 0.0000 0.2909 0.0121
1.58 0.0000 0.3245 0.0188
1.60 0.0000 0.3592 0.0275
1.62 0.0000 0.3947 0.0379
1.64 0.0001 0.4309 0.0494
1.66 0.0003 0.4677 0.0615
1.68 0.0007 0.5054 0.0737
1.70 0.0020 0.5451 0.0861
1.72 0.0048 0.5885 0.0995
1.74 0.0108 0.6382 0.1156
1.76 0.0223 0.6968 0.1368
1.78 0.0427 0.7658 0.1657
1.80 0.0757 0.8443 0.2045
1.82 0.1240 0.9293 0.2549
1.84 0.1878 1.0156 0.3166
1.86 0.2636 1.0970 0.3878
1.88 0.3431 1.1682 0.4650
1.90 0.4150 1.2260 0.5432
1.92 0.4683 1.2704 0.6173
1.94 0.4960 1.3045 0.6836
1.96 0.4982 1.3336 0.7406
1.98 0.4820 1.3632 0.7898
2.00 0.4595 1.3975 0.8346
2.02 0.4443 1.4382 0.8795
2.04 0.4480 1.4845 0.9289
2.06 0.4785 1.5342 0.9860
2.08 0.5389 1.5854 1.0531
2.10 0.6282 1.6379 1.1323
2.12 0.7405 1.6934 1.2248
2.14 0.8666 1.7543 1.3310
2.16 0.9946 1.8224 1.4487
2.18 1.1125 1.8971 1.5736
2.20 1.2100 1.9747 1.6986
2.22 1.2811 2.0492 1.8158
2.24 1.3236 2.1136 1.9176
2.26 1.3401 2.1624 1.9993
2.28 1.3368 2.1934 2.0599
2.30 1.3231 2.2091 2.1039
2.32 1.3111 2.2171 2.1398
2.34 1.3131 2.2280 2.1783
2.36 1.3406 2.2530 2.2293
2.38 1.4018 2.3000 2.2982
2.40 1.4998 2.3707 2.3845
2.42 1.6330 2.4598 2.4824
2.44 1.7952 2.5568 2.5837
2.46 1.9781 2.6499 2.6814
2.48 2.1736 2.7297 2.7730
2.50 2.3749 2.7921 2.8603
2.52 2.5758 2.8388 2.9478
2.54 2.7684 2.8745 3.0401
2.56 2.9419 2.9044 3.1381
2.58 3.0840 2.9316 3.2378
2.60 3.1857 2.9561 3.3308
2.62 3.2460 2.9764 3.4065
2.64 3.2741 2.9917 3.4557
2.66 3.2880 3.0034 3.4733
2.68 3.3084 3.0154 3.4607
2.70 3.3518 3.0330 3.4254
2.72 3.4264 3.0598 3.3791
2.74 3.5295 3.0969 3.3338
2.76 3.6490 3.1412 3.2990
2.78 3.7663 3.1873 3.2798
2.80 3.8604 3.2294 3.2767
2.82 3.9134 3.2625 3.2871
2.84 3.9146 3.2842 3.3069
2.86 3.8635 3.2946 3.3318
2.88 3.7710 3.2956 3.3581
2.90 3.6572 3.2908 3.3828
2.92 3.5474 3.2847 3.4044
2.94 3.4660 3.2816 3.4229
2.96 3.4298 3.2848 3.4400
2.98 3.4437 3.2952 3.4581
3.00 3.4997 3.3110 3.4788
3.02 3.5802 3.3280 3.5018
3.04 3.6646 3.3414 3.5249
3.06 3.7361 3.3479 3.5444
3.08 3.7856 3.3472 3.5572
3.10 3.8124 3.3427 3.5619
3.12 3.8210 3.3403 3.5601
3.14 3.8175 3.3467 3.5553
3.16 3.8069 3.3666 3.5521
3.18 3.7923 3.4004 3.5545
3.20 3.7753 3.4444 3.5650
3.22 3.7575 3.4912 3.5840
3.24 3.7406 3.5324 3.6104
3.26 3.7273 3.5615 3.6420
3.28 3.7201 3.5759 3.6758
3.30 3.7213 3.5773 3.7079
3.32 3.7317 3.5702 3.7341
3.34 3.7506 3.5603 3.7500
3.36 3.7759 3.5518 3.7527
3.38 3.8043 3.5469 3.7418
3.40 3.8321 3.5462 3.7202
3.42 3.8552 3.5493 3.6938
3.44 3.8694 3.5560 3.6694
3.46 3.8704 3.5664 3.6527
3.48 3.8548 3.5808 3.6466
3.50 3.8216 3.5994 3.6511
3.52 3.7745 3.6223 3.6641
3.54 3.7228 3.6496 3.6840
3.56 3.6806 3.6818 3.7104
3.58 3.6630 3.7192 3.7445
3.60 3.6806 3.7622 3.7871
3.62 3.7364 3.8100 3.8374
3.64 3.8237 3.8613 3.8920
3.66 3.9298 3.9138 3.9455
3.68 4.0406 3.9647 3.9922
3.70 4.1450 4.0113 4.0284
3.72 4.2372 4.0511 4.0540
3.74 4.3161 4.0829 4.0722
3.76 4.3828 4.1064 4.0884
3.78 4.4387 4.1227 4.1079
3.80 4.4855 4.1341 4.1342
3.82 4.5249 4.1438 4.1677
3.84 4.5607 4.1548 4.2062
3.86 4.5983 4.1696 4.2456
3.88 4.6443 4.1898 4.2813
3.90 4.7032 4.2159 4.3101
3.92 4.7747 4.2475 4.3307
3.94 4.8512 4.2838 4.3439
3.96 4.9181 4.3236 4.3523
3.98 4.9578 4.3656 4.3591
4.00 4.9557 4.4087 4.3675
4.02 4.9059 4.4519 4.3803
4.04 4.8142 4.4941 4.3994
4.06 4.6959 4.5338 4.4262
4.08 4.5715 4.5694 4.4606
4.10 4.4603 4.5992 4.5016
4.12 4.3761 4.6217 4.5470
4.14 4.3252 4.6368 4.5937
4.16 4.3068 4.6458 4.6379
4.18 4.3154 4.6514 4.6765
4.20 4.3432 4.6568 4.7077
4.22 4.3820 4.6648 4.7314
4.24 4.4245 4.6762 4.7495
4.26 4.4664 4.6908 4.7651
4.28 4.5063 4.7073 4.7812
4.30 4.5467 4.7248 4.8005
4.32 4.5929 4.7436 4.8241
4.34 4.6513 4.7655 4.8516
4.36 4.7267 4.7929 4.8814
4.38 4.8198 4.8278 4.9110
4.40 4.9258 4.8708 4.9377
4.42 5.0354 4.9206 4.9593
4.44 5.1365 4.9744 4.9746
4.46 5.2181 5.0289 4.9836
4.48 5.2718 5.0812 4.9874
4.50 5.2937 5.1288 4.9873
4.52 5.2839 5.1702 4.9846
4.54 5.2452 5.2043 4.9800
4.56 5.1829 5.2305 4.9740
4.58 5.1031 5.2488 4.9665
4.60 5.0133 5.2603 4.9581
4.62 4.9220 5.2671 4.9495
4.64 4.8389 5.2718 4.9422
4.66 4.7736 5.2765 4.9373
4.68 4.7343 5.2822 4.9359
4.70 4.7270 5.2882 4.9388
4.72 4.7536 5.2930 4.9470
4.74 4.8115 5.2941 4.9614
4.76 4.8934 5.2901 4.9837
4.78 4.9887 5.2804 5.0157
4.80 5.0847 5.2660 5.0588
4.82 5.1697 5.2489 5.1132
4.84 5.2350 5.2321 5.1772
4.86 5.2763 5.2183 5.2468
4.88 5.2935 5.2096 5.3161
4.90 5.2906 5.2069 5.3788
4.92 5.2734 5.2099 5.4288
4.94 5.2484 5.2171 5.4623
4.96 5.2216 5.2262 5.4778
4.98 5.1973 5.2345 5.4762
5.00 5.1780 5.2394 5.4611
5.02 5.1648 5.2390 5.4369
5.04 5.1576 5.2322 5.4089
5.06 5.1552 5.2194 5.3817
5.08 5.1553 5.2026 5.3588
5.10 5.1552 5.1840 5.3416
```

Each is summed from zero, a row standing for 0.01 eV on either side, and the table gives the photon energy by which the area reaches each value. Areas are used since the mesh leaves spikes in the curve itself.

| Area under ε₂ from zero (eV) | Reached at rest by (eV) | At 300 K, snapshots 2 and 4 (eV) | At 300 K, snapshots 6 and 8 (eV) | Shift (meV) |
| --- | --- | --- | --- | --- |
| 0.01 | 1.852 | 1.207 | 1.733 | −382 ± 263 |
| 0.03 | 1.910 | 1.346 | 1.839 | −317 ± 246 |
| 0.1 | 2.059 | 1.647 | 1.967 | −252 ± 160 |
| 0.3 | 2.265 | 1.901 | 2.160 | −235 ± 130 |
| 1 | 2.614 | 2.312 | 2.485 | −216 ± 87 |
| 3 | 3.167 | 2.995 | 3.084 | −127 ± 44 |

The area in each window, in eV, shows how the motion changes the absorption there.

| Window (eV) | At rest | At 300 K |
| --- | --- | --- |
| 1.0 to 1.5 | 0.0000 | 0.0266 ± 0.0266 |
| 1.5 to 2.0 | 0.0733 | 0.2517 ± 0.1253 |
| 2.0 to 2.5 | 0.5986 | 0.9716 ± 0.0566 |
| 2.5 to 3.0 | 1.7040 | 1.6091 ± 0.0518 |
| 3.0 to 3.5 | 1.8853 | 1.7745 ± 0.0380 |
| 3.5 to 4.0 | 2.1396 | 2.0194 ± 0.0076 |
| 4.0 to 4.5 | 2.3389 | 2.3625 ± 0.0005 |
| 4.5 to 5.0 | 2.5360 | 2.5895 ± 0.0328 |

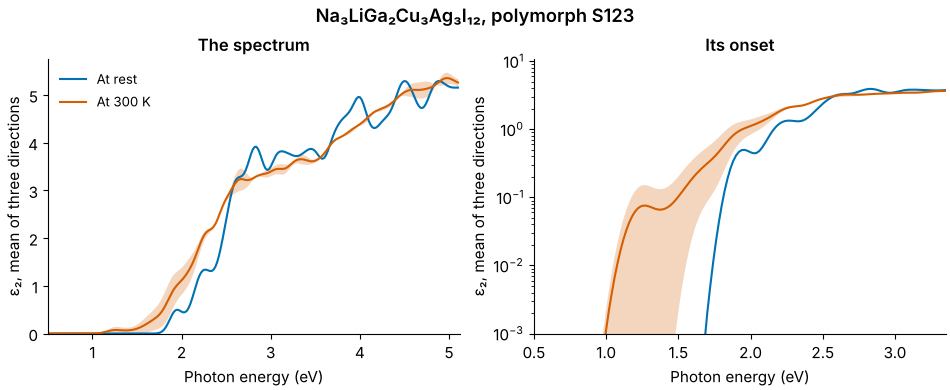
The imaginary part of the permittivity in a supercell of 48 atoms of PET-MAD's structure, at rest and displaced as at 300 K, on a linear and a logarithmic scale. The shading spans the two pairs of arrangements. Both curves have the same Gaussian smearing of 0.1 eV.

### Limits

Both curves are for PET-MAD's version of the structure, and not DFT's. At rest its gap is 1.71 eV where DFT's structure has 1.62 eV, and DFT's root mean square force on it is 0.03 eV/Å.

The mesh's least gap at rest is 1.88 eV, against 1.71 eV at the wave vectors where the gap's shift is followed. A mesh this coarse can leave false peaks in either curve, and no finer one was tried.

The smallest areas can follow the smearing's tail and each arrangement's outermost levels, whose least gaps on the mesh are 1.51, 1.08, 1.63 and 1.68 eV. Those depend on the supercell's size, so these shifts aren't the gap's.

Electrons and holes don't interact, the gap is that of r²SCAN+rVV10, and spin–orbit coupling, thermal expansion and polar waves longer than the supercell are left out.

The bars are half the difference between two pairs of arrangements, and at least one in the last digit. They cover sampling alone, and two pairs can agree by chance.

The arrangements are snapshots of classical dynamics in PET-MAD, with no zero-point motion. The farthest that an atom lies from its site in each is 0.79, 0.73, 0.64 and 0.70 Å.

### Wall time and hardware

VASP, r²SCAN+rVV10, self-consistent density and optical spectrum of a supercell of 48 atoms: a median of 29 min of wall time each (13 to 34 over 5 runs, to the nearest minute), on 60 virtual x86-64 CPUs of shared hosts, with one rank on each or on every other one
